# Ion migration: MnAsTe4F, polymorph S1

The nominal charges in MnAsTe4F are Mn +4, As +5, Te -2 and F -1.

Barriers to a vacancy's hops by the climbing-image nudged elastic band, and its diffusion by molecular dynamics, in a learned interatomic potential that is given the cell's charge. It asks whether any ion moves easily enough to conduct. Only single vacancies are followed. Interstitials, the cost of making a vacancy, its trapping by dopants, grain boundaries and electronic conduction are left out, and the nuclei are classical. In the r²SCAN+rVV10 relaxation this structure had no gap, though another spin order or a hybrid functional may open one. In a true metal the charges are only nominal, and a real vacancy would be screened. Runs with vacancies were made only for F, which needn't be the most mobile ion. No barrier was checked in DFT.

## The cell

The hops below are between the numbered atoms of the cell as the potential relaxed it.

Relaxed again in the learned potential, the cell has 14 atoms, with a = 4.005, b = 9.756 and c = 10.339 Å, α = 115.0°, β = 90.0° and γ = 90.0°. Its volume is 26.155 Å³ per atom, 1.7% less than in r²SCAN+rVV10. This is the smallest cell with its shortest edges, and all directions below refer to it.

| Atom | Element | x | y | z |
| --- | --- | --- | --- | --- |
| 1 | F | 0.7500 | 0.0321 | 0.5807 |
| 2 | F | 0.2500 | 0.9679 | 0.4193 |
| 3 | Mn | 0.2500 | 0.0410 | 0.6471 |
| 4 | Mn | 0.7500 | 0.9590 | 0.3529 |
| 5 | As | 0.7500 | 0.4240 | 0.8867 |
| 6 | As | 0.2500 | 0.5760 | 0.1133 |
| 7 | Te | 0.2500 | 0.8319 | 0.0841 |
| 8 | Te | 0.7500 | 0.2602 | 0.3757 |
| 9 | Te | 0.2500 | 0.3626 | 0.6961 |
| 10 | Te | 0.7500 | 0.7724 | 0.8377 |
| 11 | Te | 0.2500 | 0.7398 | 0.6243 |
| 12 | Te | 0.7500 | 0.1681 | 0.9159 |
| 13 | Te | 0.7500 | 0.6374 | 0.3039 |
| 14 | Te | 0.2500 | 0.2276 | 0.1623 |

## Hops of an F vacancy

Taking out one F ion leaves a cell of charge +1, by the nominal charges, and that was given to the potential. The box was 3×2×2 cells, with 168 sites and a width of 12.0 Å. All energies are differences at one charge. In P2_1/m the cell's 2 F sites are of 1 kind, with 3 distinct hops of up to 6.5 Å. All were calculated. A longer hop, or a way through another element's sites, can be easier, so the barriers below are upper bounds in that respect.

For each hop both ends were relaxed, and a band of seven images between them was relaxed with its highest image climbing to the saddle, until no nudged force was over 0.03 eV/Å. Each band follows, with the moving ion's fractional coordinates. Energies are measured from the lowest point of all the bands, which is the vacancy's lowest form and can lie between two sites. A band can settle on a ridge or fail to converge, so those that failed, and those within 0.25 eV of the highest crossing, were tried twice more from other starts. The lowest is kept.

Hop 1 takes the ion from the site of atom 2 in cell [0 −1 0] to that of atom 1. At the highest image its neighbours are Mn at 2.03, Mn at 2.04, F at 2.64, Mn at 2.72, F at 3.30, Te at 3.41 Å. The tries that converged had saddles at 0.006, 0.005 and 0.005 eV.

| Path (Å) | x | y | z | Energy (eV) |
| --- | --- | --- | --- | --- |
| 0.00 | 0.326 | -0.018 | 0.451 | 0.002 |
| 0.29 | 0.365 | -0.016 | 0.459 | 0.005 |
| 0.56 | 0.411 | -0.012 | 0.471 | 0.002 |
| 0.83 | 0.460 | -0.006 | 0.486 | 0.000 |
| 1.11 | 0.510 | 0.001 | 0.503 | 0.000 |
| 1.37 | 0.558 | 0.008 | 0.519 | 0.000 |
| 1.63 | 0.603 | 0.013 | 0.533 | 0.003 |
| 1.87 | 0.643 | 0.016 | 0.543 | 0.005 |
| 2.11 | 0.674 | 0.018 | 0.549 | 0.001 |

Hop 2 takes the ion from the site of atom 1 in cell [−1 0 0] to that of atom 1. At the highest image its neighbours are Mn at 2.17, Mn at 2.18, Mn at 2.23, F at 2.25, F at 2.79, Te at 2.85 Å.

| Path (Å) | x | y | z | Energy (eV) |
| --- | --- | --- | --- | --- |
| 0.00 | -0.247 | 0.028 | 0.576 | 0.002 |
| 1.22 | -0.261 | 0.031 | 0.585 | 0.000 |
| 2.43 | -0.170 | 0.074 | 0.573 | 0.357 |
| 3.65 | 0.003 | 0.110 | 0.524 | 1.415 |
| 4.86 | 0.214 | 0.103 | 0.459 | 1.904 |
| 6.80 | 0.279 | 0.039 | 0.427 | 0.709 |
| 8.74 | 0.310 | -0.018 | 0.448 | 0.004 |
| 10.69 | 0.653 | 0.017 | 0.544 | 0.004 |
| 12.62 | 0.747 | 0.028 | 0.576 | 0.002 |

Hop 3 takes the ion from the site of atom 2 in cell [−1 −1 0] to that of atom 1. At the highest image its neighbours are Mn at 2.17, Mn at 2.18, Mn at 2.23, F at 2.25, F at 2.79, Te at 2.85 Å.

| Path (Å) | x | y | z | Energy (eV) |
| --- | --- | --- | --- | --- |
| 0.00 | -0.750 | -0.032 | 0.413 | 0.002 |
| 2.17 | -0.514 | -0.118 | 0.468 | 1.396 |
| 4.33 | -0.239 | -0.062 | 0.560 | 1.089 |
| 6.50 | -0.200 | 0.018 | 0.552 | 0.001 |
| 8.68 | 0.170 | -0.019 | 0.452 | 0.002 |
| 10.84 | 0.223 | 0.030 | 0.427 | 0.512 |
| 12.99 | 0.290 | 0.104 | 0.461 | 1.903 |
| 14.60 | 0.569 | 0.102 | 0.547 | 1.006 |
| 16.22 | 0.750 | 0.033 | 0.587 | 0.003 |

A hop's forward barrier is its saddle less its start, and its backward one the saddle less its end. The last column is the furthest that any other atom ends from where it began, which is large when the hop rearranges its surroundings.

| Hop | Length (Å) | Start (eV) | Saddle (eV) | End (eV) | Forward (eV) | Back (eV) | Steps | Others move (Å) |
| --- | --- | --- | --- | --- | --- | --- | --- | --- |
| 1 | 2.51 | 0.002 | 0.005 | 0.001 | 0.003 | 0.004 | 53 | 0.39 |
| 2 | 4.00 | 0.002 | 1.904 | 0.002 | 1.902 | 1.901 | 159 | 0.61 |
| 3 | 6.20 | 0.002 | 1.903 | 0.003 | 1.901 | 1.900 | 116 | 0.41 |

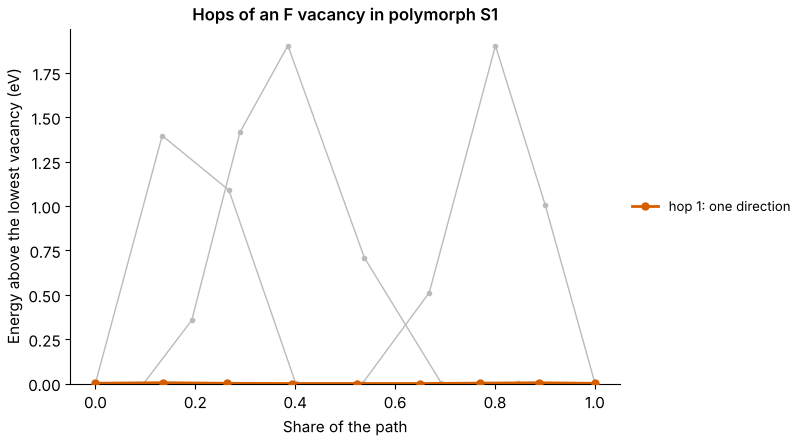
The energy along 3 hops of an F vacancy in polymorph S1, with a point for each image of the band. The coloured ones are those that first open a way across the crystal.

The ends also give a vacancy's energy on each kind of site. Where the lowest and highest differ, the vacancy can relax in more than one way.

| Atoms | Lowest end (eV) | Highest end (eV) |
| --- | --- | --- |
| 1 and 2 | 0.001 | 0.003 |

An easy hop may only rattle a vacancy between two sites. So the hops and their copies under the symmetry were added in order of their saddles, until they joined a site to its own image in another cell. That saddle, measured from the lowest vacancy, is the barrier to crossing the crystal.

| Crosses | Barrier (eV) | Set by hop |
| --- | --- | --- |
| along [1 0 0] | 0.005 | 1 |

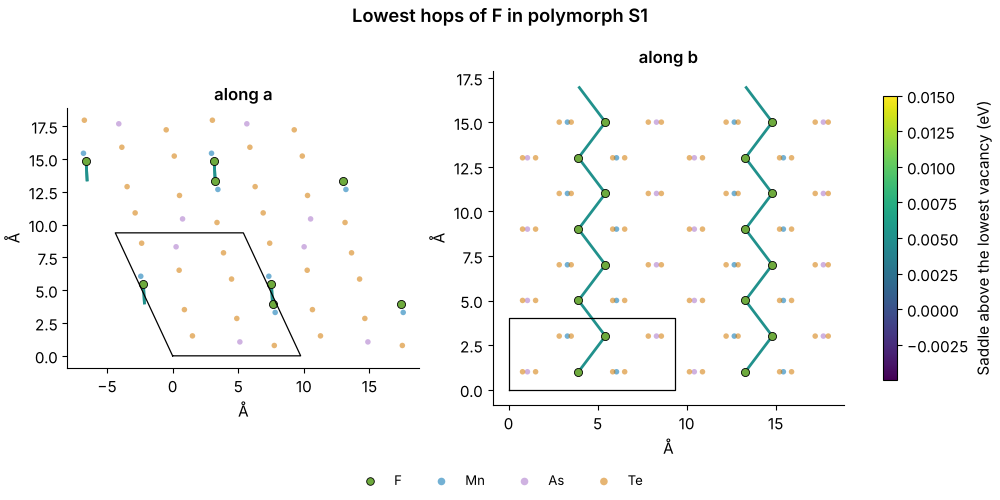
The F sites of polymorph S1 (outlined) and the hops between them whose saddles lie at most 0.01 eV above the lowest vacancy, drawn as straight lines and coloured by that height. They cross the crystal along [1 0 0]. The black outline is the smallest cell (a, b, c = 4.00, 9.76, 10.34 Å; α, β, γ = 115°, 90°, 90°), whose axes needn't be the conventional cell's. Hops that overlap in projection may lie at different depths.

A vacancy's strain and charge reach its images, so the limiting hop was found again in 5×3×2 cells (420 sites, 18.7 Å wide). The largest of the changes in a hop's forward barrier, its backward barrier and its saddle's height above the band's lowest point is taken as the error, or 0.01 eV if it's less.

| Hop | The band's energies in the larger box (eV) | Forward and back there (eV) | In the first box (eV) |
| --- | --- | --- | --- |
| 1 | 0.000, 0.006, 0.011, 0.012, 0.013, 0.012, 0.011, 0.006, -0.001 | 0.013, 0.013 | 0.003, 0.004 |

An F vacancy crosses the crystal along [1 0 0] over 0.01 ± 0.01 eV. The error is the change in the limiting hop's own barrier in a larger box,
  though a way in more directions may need an earlier row's hop too, and share its error. It leaves out any change in that hop's height above the lowest vacancy, and the potential's own error. No chain of the hops tried crosses it in another direction.

With no vacancies put in, no diffusion of F through the framework was resolved in 40 ps at up to 800 K.

## Hops of a Te vacancy

Taking out one Te ion leaves a cell of charge +2, by the nominal charges, and that was given to the potential. The box was 3×2×2 cells, with 168 sites and a width of 12.0 Å. All energies are differences at one charge. In P2_1/m the cell's 8 Te sites are of 4 kinds, with 35 distinct hops of up to 6.5 Å. The shortest, and any others needed to join the sites, were calculated, 17 in all. A longer hop, or a way through another element's sites, can be easier, so the barriers below are upper bounds in that respect.

For each hop both ends were relaxed, and a band of seven images between them was relaxed with its highest image climbing to the saddle, until no nudged force was over 0.03 eV/Å. Each band follows, with the moving ion's fractional coordinates. Energies are measured from the lowest point of all the bands, which is the vacancy's lowest form and can lie between two sites. A band can settle on a ridge or fail to converge, so those that failed, and those within 0.25 eV of the highest crossing, were tried twice more from other starts. The lowest is kept.

Hop 1 takes the ion from the site of atom 14 in cell [0 0 0] to that of atom 8. At the highest image its neighbours are Mn at 2.80, Te at 2.85, Te at 3.50, F at 3.61, Te at 3.63, Te at 3.63 Å. The tries that converged had saddles at 0.481, 0.481 and 0.475 eV.

| Path (Å) | x | y | z | Energy (eV) |
| --- | --- | --- | --- | --- |
| 0.00 | 0.232 | 0.225 | 0.140 | 0.233 |
| 0.58 | 0.281 | 0.225 | 0.161 | 0.403 |
| 1.15 | 0.344 | 0.229 | 0.196 | 0.460 |
| 1.72 | 0.394 | 0.216 | 0.231 | 0.462 |
| 2.27 | 0.455 | 0.216 | 0.270 | 0.346 |
| 2.81 | 0.512 | 0.233 | 0.316 | 0.296 |
| 3.35 | 0.571 | 0.247 | 0.351 | 0.283 |
| 3.89 | 0.627 | 0.258 | 0.370 | 0.379 |
| 4.44 | 0.703 | 0.261 | 0.375 | 0.475 |

Hop 2 takes the ion from the site of atom 10 in cell [−1 0 −1] to that of atom 7. At the highest image its neighbours are Te at 2.79, As at 2.98, As at 3.38, Te at 3.39, Te at 3.66, Te at 3.69 Å. The tries that converged had saddles at 0.715, 0.715 and 0.715 eV.

| Path (Å) | x | y | z | Energy (eV) |
| --- | --- | --- | --- | --- |
| 0.00 | -0.236 | 0.769 | -0.170 | 0.292 |
| 0.55 | -0.217 | 0.770 | -0.148 | 0.342 |
| 1.10 | -0.180 | 0.764 | -0.116 | 0.573 |
| 1.66 | -0.122 | 0.760 | -0.077 | 0.715 |
| 2.33 | -0.045 | 0.774 | -0.026 | 0.629 |
| 3.01 | 0.017 | 0.798 | 0.029 | 0.443 |
| 3.69 | 0.083 | 0.807 | 0.056 | 0.386 |
| 4.35 | 0.149 | 0.815 | 0.058 | 0.504 |
| 4.99 | 0.236 | 0.832 | 0.080 | 0.474 |

Hop 3 takes the ion from the site of atom 14 in cell [0 1 0] to that of atom 7. At the highest image its neighbours are Te at 2.81, Mn at 2.94, F at 3.21, Te at 3.26, As at 3.33, Mn at 3.54 Å. The tries that converged had saddles at 1.014, 1.014 and 1.013 eV.

| Path (Å) | x | y | z | Energy (eV) |
| --- | --- | --- | --- | --- |
| 0.00 | 0.250 | 1.218 | 0.161 | 0.292 |
| 0.52 | 0.238 | 1.188 | 0.163 | 0.377 |
| 1.05 | 0.226 | 1.138 | 0.166 | 0.610 |
| 1.59 | 0.202 | 1.089 | 0.167 | 0.743 |
| 2.15 | 0.164 | 1.046 | 0.160 | 0.856 |
| 2.70 | 0.173 | 1.001 | 0.143 | 1.013 |
| 3.80 | 0.210 | 0.925 | 0.108 | 0.709 |
| 4.88 | 0.234 | 0.860 | 0.091 | 0.525 |
| 5.96 | 0.250 | 0.834 | 0.082 | 0.474 |

Hop 4 takes the ion from the site of atom 9 in cell [0 0 0] to that of atom 8. At the highest image its neighbours are As at 2.75, Mn at 2.89, Te at 3.24, F at 3.45, Te at 3.47, F at 3.54 Å. The tries that converged had saddles at 1.095, 1.096 and 1.094 eV.

| Path (Å) | x | y | z | Energy (eV) |
| --- | --- | --- | --- | --- |
| 0.00 | 0.256 | 0.365 | 0.702 | 0.233 |
| 0.93 | 0.351 | 0.339 | 0.650 | 0.647 |
| 1.86 | 0.459 | 0.304 | 0.583 | 0.944 |
| 2.79 | 0.554 | 0.295 | 0.523 | 1.079 |
| 3.73 | 0.657 | 0.285 | 0.466 | 1.094 |
| 4.41 | 0.710 | 0.272 | 0.414 | 1.033 |
| 5.08 | 0.737 | 0.266 | 0.388 | 0.729 |
| 5.74 | 0.744 | 0.264 | 0.380 | 0.519 |
| 6.39 | 0.746 | 0.265 | 0.375 | 0.441 |

Hop 5 takes the ion from the site of atom 7 in cell [−1 0 0] to that of atom 7. At the highest image its neighbours are Mn at 2.77, As at 2.80, As at 2.80, Te at 3.23, As at 3.45, Te at 3.61 Å. The tries that converged had saddles at 1.303, 1.305 and 1.305 eV.

| Path (Å) | x | y | z | Energy (eV) |
| --- | --- | --- | --- | --- |
| 0.00 | -0.727 | 0.833 | 0.087 | 0.292 |
| 0.74 | -0.660 | 0.818 | 0.079 | 0.408 |
| 1.48 | -0.545 | 0.800 | 0.075 | 0.791 |
| 2.23 | -0.399 | 0.785 | 0.083 | 1.235 |
| 2.99 | -0.250 | 0.777 | 0.091 | 1.303 |
| 3.74 | -0.113 | 0.782 | 0.085 | 1.239 |
| 4.49 | 0.031 | 0.798 | 0.075 | 0.846 |
| 5.25 | 0.153 | 0.816 | 0.078 | 0.428 |
| 6.01 | 0.226 | 0.832 | 0.086 | 0.292 |

Hop 6 takes the ion from the site of atom 8 in cell [−1 0 0] to that of atom 8. At the highest image its neighbours are Te at 2.78, Mn at 3.08, Mn at 3.09, F at 3.24, Te at 3.26, F at 3.79 Å.

| Path (Å) | x | y | z | Energy (eV) |
| --- | --- | --- | --- | --- |
| 0.00 | -0.228 | 0.264 | 0.377 | 0.233 |
| 0.72 | -0.168 | 0.257 | 0.369 | 0.348 |
| 1.43 | -0.051 | 0.249 | 0.364 | 0.877 |
| 2.14 | 0.101 | 0.238 | 0.369 | 1.443 |
| 2.85 | 0.251 | 0.225 | 0.368 | 1.654 |
| 3.58 | 0.407 | 0.240 | 0.368 | 1.421 |
| 4.30 | 0.560 | 0.250 | 0.364 | 0.830 |
| 5.01 | 0.672 | 0.258 | 0.369 | 0.334 |
| 5.71 | 0.729 | 0.263 | 0.376 | 0.233 |

Hop 7 takes the ion from the site of atom 9 in cell [−1 0 0] to that of atom 9. At the highest image its neighbours are As at 2.54, Te at 2.84, Te at 3.43, F at 3.52, Te at 3.80, As at 3.98 Å.

| Path (Å) | x | y | z | Energy (eV) |
| --- | --- | --- | --- | --- |
| 0.00 | -0.758 | 0.364 | 0.699 | 0.242 |
| 1.51 | -0.780 | 0.359 | 0.690 | 0.318 |
| 3.03 | -0.701 | 0.381 | 0.713 | 0.442 |
| 4.57 | -0.414 | 0.443 | 0.718 | 1.654 |
| 5.48 | -0.233 | 0.435 | 0.714 | 1.647 |
| 6.40 | -0.048 | 0.444 | 0.720 | 1.651 |
| 7.32 | 0.129 | 0.404 | 0.720 | 1.056 |
| 8.25 | 0.251 | 0.370 | 0.709 | 0.278 |
| 9.19 | 0.261 | 0.365 | 0.702 | 0.440 |

Hop 8 takes the ion from the site of atom 10 in cell [−1 0 0] to that of atom 10. At the highest image its neighbours are Te at 2.69, Te at 2.81, Te at 3.16, As at 3.45, As at 3.55, As at 3.57 Å.

| Path (Å) | x | y | z | Energy (eV) |
| --- | --- | --- | --- | --- |
| 0.00 | -0.217 | 0.767 | 0.825 | 0.470 |
| 0.68 | -0.143 | 0.759 | 0.830 | 0.559 |
| 1.36 | -0.021 | 0.731 | 0.829 | 1.046 |
| 2.04 | 0.115 | 0.697 | 0.827 | 1.560 |
| 2.73 | 0.256 | 0.682 | 0.825 | 1.700 |
| 3.39 | 0.390 | 0.697 | 0.827 | 1.566 |
| 4.06 | 0.522 | 0.729 | 0.828 | 1.069 |
| 4.72 | 0.641 | 0.758 | 0.830 | 0.574 |
| 5.39 | 0.717 | 0.767 | 0.827 | 0.469 |

Hop 9 takes the ion from the site of atom 11 in cell [0 0 0] to that of atom 9. At the highest image its neighbours are Te at 2.78, Te at 3.08, As at 3.22, Te at 3.58, Te at 3.80, As at 3.88 Å. The tries that converged had saddles at 1.227 and 1.227 eV.

| Path (Å) | x | y | z | Energy (eV) |
| --- | --- | --- | --- | --- |
| 0.00 | 0.250 | 0.733 | 0.619 | 0.439 |
| 0.90 | 0.256 | 0.725 | 0.617 | 0.248 |
| 1.80 | 0.265 | 0.654 | 0.610 | 0.651 |
| 2.70 | 0.279 | 0.596 | 0.618 | 1.031 |
| 3.60 | 0.340 | 0.546 | 0.651 | 1.227 |
| 4.88 | 0.371 | 0.487 | 0.691 | 0.831 |
| 6.19 | 0.369 | 0.456 | 0.700 | 0.810 |
| 7.49 | 0.263 | 0.373 | 0.696 | 0.518 |
| 8.77 | 0.250 | 0.369 | 0.692 | 0.234 |

Hop 10 takes the ion from the site of atom 12 in cell [−1 0 0] to that of atom 9. At the highest image its neighbours are As at 2.54, Mn at 2.82, As at 3.23, As at 3.23, F at 3.25, Te at 3.39 Å. The tries that converged had saddles at 1.185, 1.186 and 1.184 eV.

| Path (Å) | x | y | z | Energy (eV) |
| --- | --- | --- | --- | --- |
| 0.00 | -0.261 | 0.175 | 0.921 | 0.243 |
| 0.99 | -0.190 | 0.197 | 0.905 | 0.392 |
| 1.98 | -0.086 | 0.236 | 0.885 | 0.962 |
| 2.96 | 0.040 | 0.286 | 0.850 | 1.184 |
| 3.94 | 0.143 | 0.315 | 0.792 | 0.878 |
| 4.92 | 0.214 | 0.344 | 0.724 | 0.251 |
| 5.91 | 0.255 | 0.362 | 0.687 | 0.067 |
| 6.88 | 0.243 | 0.355 | 0.694 | 0.434 |
| 7.83 | 0.221 | 0.363 | 0.713 | 0.292 |

Hop 11 takes the ion from the site of atom 14 in cell [0 0 0] to that of atom 13. At the highest image its neighbours are As at 2.75, Te at 2.81, Te at 3.01, Te at 3.67, Te at 3.67, As at 3.80 Å. The tries that converged had saddles at 1.373, 1.318 and 1.373 eV.

| Path (Å) | x | y | z | Energy (eV) |
| --- | --- | --- | --- | --- |
| 0.00 | 0.251 | 0.229 | 0.164 | 0.242 |
| 0.71 | 0.282 | 0.258 | 0.185 | 0.349 |
| 1.42 | 0.339 | 0.317 | 0.215 | 0.839 |
| 2.13 | 0.421 | 0.380 | 0.230 | 1.246 |
| 2.84 | 0.502 | 0.441 | 0.244 | 1.318 |
| 3.96 | 0.599 | 0.506 | 0.253 | 1.244 |
| 5.10 | 0.708 | 0.543 | 0.253 | 1.206 |
| 6.25 | 0.730 | 0.625 | 0.293 | 0.582 |
| 7.39 | 0.745 | 0.638 | 0.303 | 0.471 |

Hop 12 takes the ion from the site of atom 11 in cell [0 0 −1] to that of atom 7. At the highest image its neighbours are Te at 2.76, Te at 2.76, Te at 3.44, Te at 3.50, Te at 3.50, As at 3.87 Å.

| Path (Å) | x | y | z | Energy (eV) |
| --- | --- | --- | --- | --- |
| 0.00 | 0.250 | 0.734 | -0.389 | 0.292 |
| 0.90 | 0.251 | 0.788 | -0.332 | 0.740 |
| 1.79 | 0.254 | 0.846 | -0.253 | 1.712 |
| 2.70 | 0.256 | 0.892 | -0.171 | 1.813 |
| 3.62 | 0.251 | 0.892 | -0.137 | 1.926 |
| 4.53 | 0.251 | 0.901 | -0.060 | 2.046 |
| 5.44 | 0.251 | 0.881 | 0.012 | 1.824 |
| 6.37 | 0.251 | 0.853 | 0.067 | 0.605 |
| 7.30 | 0.251 | 0.832 | 0.096 | 0.232 |

Hop 13 takes the ion from the site of atom 12 in cell [−1 1 0] to that of atom 11. At the highest image its neighbours are Te at 2.73, Mn at 2.78, Te at 2.86, F at 3.33, F at 3.58, Te at 3.61 Å. The tries that converged had saddles at 1.323, 1.323 and 1.324 eV.

| Path (Å) | x | y | z | Energy (eV) |
| --- | --- | --- | --- | --- |
| 0.00 | -0.241 | 1.173 | 0.913 | 0.233 |
| 1.08 | -0.220 | 1.141 | 0.900 | 0.446 |
| 2.16 | -0.196 | 1.084 | 0.880 | 0.690 |
| 3.24 | -0.092 | 1.002 | 0.856 | 1.043 |
| 4.32 | 0.066 | 0.938 | 0.825 | 1.087 |
| 5.40 | 0.096 | 0.926 | 0.810 | 1.094 |
| 6.46 | 0.191 | 0.862 | 0.734 | 1.323 |
| 7.70 | 0.261 | 0.789 | 0.647 | 0.789 |
| 8.95 | 0.253 | 0.743 | 0.625 | 0.293 |

Hop 14 takes the ion from the site of atom 9 in cell [0 0 −1] to that of atom 7. At the highest image its neighbours are As at 2.69, Te at 2.89, As at 2.95, As at 3.13, Te at 3.21, Te at 4.05 Å. The tries that converged had saddles at 1.473, 1.473 and 1.474 eV.

| Path (Å) | x | y | z | Energy (eV) |
| --- | --- | --- | --- | --- |
| 0.00 | 0.251 | 0.357 | -0.308 | 0.293 |
| 1.24 | 0.251 | 0.359 | -0.308 | 0.263 |
| 2.48 | 0.251 | 0.363 | -0.304 | 0.000 |
| 3.70 | 0.260 | 0.416 | -0.257 | 0.389 |
| 4.94 | 0.275 | 0.532 | -0.160 | 1.005 |
| 6.18 | 0.338 | 0.626 | -0.053 | 1.473 |
| 7.23 | 0.289 | 0.721 | 0.018 | 1.198 |
| 8.29 | 0.265 | 0.794 | 0.065 | 0.362 |
| 9.36 | 0.250 | 0.832 | 0.084 | 0.440 |

Hop 16 takes the ion from the site of atom 14 in cell [0 1 1] to that of atom 10. At the highest image its neighbours are Te at 2.77, Te at 2.89, Te at 3.17, Te at 3.30, Te at 3.35, Te at 3.88 Å.

| Path (Å) | x | y | z | Energy (eV) |
| --- | --- | --- | --- | --- |
| 0.00 | 0.249 | 1.231 | 1.165 | 0.471 |
| 0.91 | 0.277 | 1.212 | 1.139 | 0.590 |
| 1.81 | 0.337 | 1.162 | 1.089 | 1.197 |
| 2.70 | 0.418 | 1.089 | 1.039 | 1.628 |
| 4.12 | 0.496 | 0.995 | 1.003 | 1.494 |
| 5.56 | 0.483 | 0.991 | 0.988 | 1.377 |
| 6.99 | 0.622 | 0.867 | 0.918 | 1.243 |
| 8.42 | 0.734 | 0.776 | 0.842 | 0.290 |
| 9.84 | 0.750 | 0.769 | 0.836 | 0.474 |

Hop 17 takes the ion from the site of atom 12 in cell [−1 1 −1] to that of atom 7. At the highest image its neighbours are Te at 2.91, Te at 2.91, Te at 3.57, Te at 3.59, Te at 3.74, Te at 3.75 Å.

| Path (Å) | x | y | z | Energy (eV) |
| --- | --- | --- | --- | --- |
| 0.00 | -0.250 | 1.167 | -0.085 | 0.292 |
| 0.87 | -0.211 | 1.134 | -0.086 | 0.442 |
| 1.74 | -0.142 | 1.083 | -0.075 | 1.250 |
| 2.61 | -0.050 | 1.030 | -0.046 | 1.683 |
| 3.48 | 0.000 | 1.002 | 0.001 | 1.731 |
| 4.35 | 0.050 | 0.972 | 0.046 | 1.683 |
| 5.22 | 0.142 | 0.919 | 0.075 | 1.256 |
| 6.10 | 0.212 | 0.868 | 0.086 | 0.443 |
| 6.97 | 0.249 | 0.833 | 0.085 | 0.293 |

A hop's forward barrier is its saddle less its start, and its backward one the saddle less its end. The last column is the furthest that any other atom ends from where it began, which is large when the hop rearranges its surroundings.

| Hop | Length (Å) | Start (eV) | Saddle (eV) | End (eV) | Forward (eV) | Back (eV) | Steps | Others move (Å) |
| --- | --- | --- | --- | --- | --- | --- | --- | --- |
| 1 | 2.90 | 0.233 | 0.475 | 0.475 | 0.242 | 0.000 | 56 | 0.41 |
| 2 | 3.10 | 0.292 | 0.715 | 0.474 | 0.423 | 0.241 | 57 | 0.55 |
| 3 | 3.60 | 0.292 | 1.013 | 0.474 | 0.721 | 0.539 | 174 | 0.56 |
| 4 | 3.63 | 0.233 | 1.094 | 0.441 | 0.861 | 0.653 | 83 | 0.40 |
| 5 | 4.00 | 0.292 | 1.303 | 0.292 | 1.012 | 1.011 | 59 | 0.61 |
| 6 | 4.00 | 0.233 | 1.654 | 0.233 | 1.421 | 1.421 | 54 | 0.45 |
| 7 | 4.00 | 0.242 | 1.654 | 0.440 | 1.412 | 1.214 | 86 | 0.48 |
| 8 | 4.00 | 0.470 | 1.700 | 0.469 | 1.230 | 1.231 | 48 | 0.42 |
| 9 | 4.05 | 0.439 | 1.227 | 0.234 | 0.789 | 0.994 | 153 | 0.43 |
| 10 | 4.05 | 0.243 | 1.184 | 0.292 | 0.942 | 0.893 | 51 | 0.67 |
| 11 | 4.15 | 0.242 | 1.318 | 0.471 | 1.076 | 0.847 | 87 | 0.48 |
| 12 | 4.45 | 0.292 | 2.046 | 0.232 | 1.754 | 1.814 | 45 | 0.65 |
| 13 | 4.46 | 0.233 | 1.323 | 0.293 | 1.090 | 1.030 | 88 | 0.64 |
| 14 | 4.64 | 0.293 | 1.473 | 0.440 | 1.180 | 1.033 | 96 | 0.58 |
| 15 | 4.73 | did not converge |  |  |  |  |  |  |
| 16 | 4.73 | 0.471 | 1.628 | 0.474 | 1.157 | 1.155 | 138 | 0.22 |
| 17 | 4.76 | 0.292 | 1.731 | 0.293 | 1.440 | 1.438 | 55 | 0.59 |

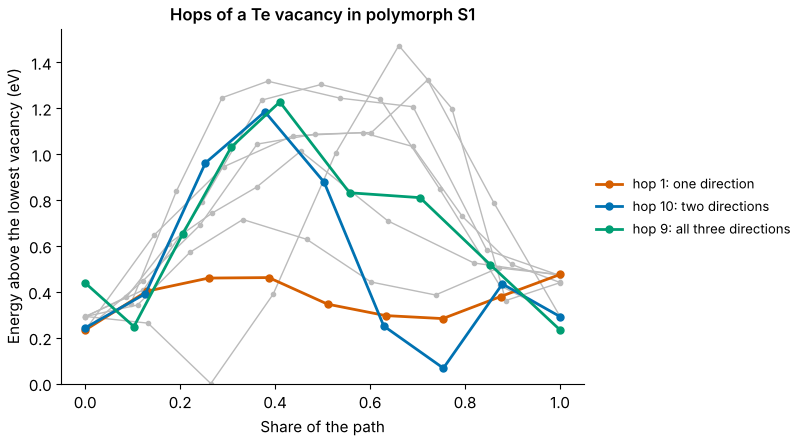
The energy along the ten lowest hops of a Te vacancy in polymorph S1, with a point for each image of the band. The coloured ones are those that first open a way across the crystal.

The ends also give a vacancy's energy on each kind of site. Where the lowest and highest differ, the vacancy can relax in more than one way.

| Atoms | Lowest end (eV) | Highest end (eV) |
| --- | --- | --- |
| 8 and 11 | 0.232 | 0.234 |
| 9 and 13 | 0.242 | 0.441 |
| 7 and 12 | 0.292 | 0.293 |
| 10 and 14 | 0.469 | 0.475 |

An easy hop may only rattle a vacancy between two sites. So the hops and their copies under the symmetry were added in order of their saddles, until they joined a site to its own image in another cell. That saddle, measured from the lowest vacancy, is the barrier to crossing the crystal.

| Crosses | Barrier (eV) | Set by hop |
| --- | --- | --- |
| along [1 0 0] | 0.475 | 1 |
| within the (0 1 0) planes | 1.184 | 10 |
| in all three directions | 1.227 | 9 |

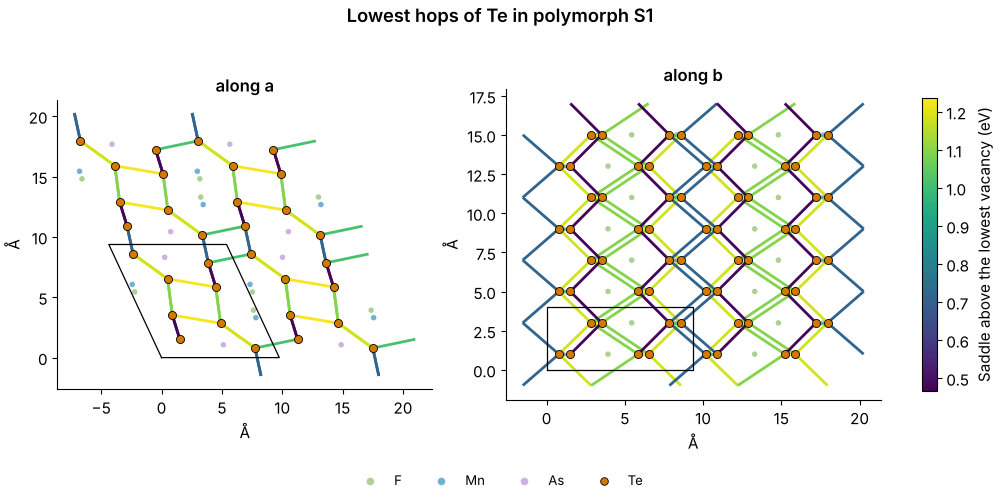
The Te sites of polymorph S1 (outlined) and the hops between them whose saddles lie at most 1.23 eV above the lowest vacancy, drawn as straight lines and coloured by that height. They cross the crystal in all three directions. The black outline is the smallest cell (a, b, c = 4.00, 9.76, 10.34 Å; α, β, γ = 115°, 90°, 90°), whose axes needn't be the conventional cell's. Hops that overlap in projection may lie at different depths.

A vacancy's strain and charge reach its images, so the limiting hops were found again in 5×3×2 cells (420 sites, 18.7 Å wide). The largest of the changes in a hop's forward barrier, its backward barrier and its saddle's height above the band's lowest point is taken as the error, or 0.01 eV if it's less.

| Hop | The band's energies in the larger box (eV) | Forward and back there (eV) | In the first box (eV) |
| --- | --- | --- | --- |
| 1 | 0.000, 0.153, 0.177, 0.085, -0.068, -0.170, -0.148, -0.062, -0.096 | 0.177, 0.273 | 0.242, 0.000 |
| 9 | 0.000, 0.210, 0.525, 0.804, 0.943, 1.142, 0.909, 0.431, 0.251 | 1.142, 0.892 | 0.789, 0.994 |
| 10 | 0.000, 0.205, 0.914, 1.072, 0.764, 0.190, 0.121, 0.361, 0.133 | 1.072, 0.939 | 0.942, 0.893 |

In hops 1, 10 and 9 the difference between the ends, or the band's dip below its start, changes by over 0.1 eV, so the vacancy relaxed differently in the larger box.

A Te vacancy crosses the crystal along [1 0 0] over 0.48 ± 0.27 eV, within the (0 1 0) planes over 1.18 ± 0.13 eV and in all three directions over 1.23 ± 0.35 eV. The error is the change in the limiting hop's own barrier in a larger box,
  though a way in more directions may need an earlier row's hop too, and share its error. It leaves out any change in that hop's height above the lowest vacancy, and the potential's own error. Of the 17 bands, 1 did not converge and is left out, so an easier way may exist.

With no vacancies put in, no diffusion of Te through the framework was resolved in 40 ps at up to 800 K.

## Diffusion of F with vacancies

A perfect crystal this small has no vacancies, so 1 of its 32 F ions was taken out, at random, and the cell was given a charge of +1. That stands for a doped sample whose dopants don't trap the vacancies. Each run had the lattice of the perfect crystal at its temperature, settled for 10 ps and was followed for 120 ps. D is a sixth of the slope of the mean squared displacement, between a tenth and four tenths of the run, with an error from resampling the ions. A hop is a move of over 1.8 Å in 2 ps. A run counts if under a tenth of the other atoms ended over 2 Å from where they began, and either D is over three times its error with ten ions beyond 2 Å, or over twice its error with five beyond 6 Å.

| Time (ps) | 300 K (Å²) | 420 K (Å²) | 550 K (Å²) | 680 K (Å²) | 800 K (Å²) |
| --- | --- | --- | --- | --- | --- |
| 0.1 | 0.105 | 0.148 | 0.201 | 0.250 | 0.299 |
| 0.2 | 0.113 | 0.154 | 0.211 | 0.257 | 0.311 |
| 0.3 | 0.127 | 0.181 | 0.250 | 0.309 | 0.381 |
| 0.6 | 0.143 | 0.204 | 0.285 | 0.346 | 0.424 |
| 1.1 | 0.178 | 0.226 | 0.320 | 0.384 | 0.453 |
| 2.0 | 0.231 | 0.292 | 0.402 | 0.465 | 0.521 |
| 3.6 | 0.307 | 0.356 | 0.534 | 0.595 | 0.598 |
| 6.6 | 0.407 | 0.418 | 0.742 | 0.822 | 0.741 |
| 12.0 | 0.477 | 0.562 | 1.139 | 1.009 | 1.026 |
| 18.0 | 0.602 | 0.643 | 1.444 | 1.094 | 1.279 |
| 24.0 | 0.709 | 0.605 | 1.682 | 1.473 | 1.405 |
| 30.0 | 0.845 | 0.580 | 1.929 | 1.485 | 1.634 |
| 36.0 | 1.028 | 0.563 | 1.725 | 1.642 | 1.791 |
| 42.0 | 1.121 | 0.611 | 1.775 | 1.839 | 1.790 |
| 48.0 | 1.064 | 0.555 | 1.532 | 1.433 | 1.932 |

| T (K) | Hops | Ions beyond 2 Å | Beyond 6 Å | Other atoms moved (%) | D (cm²/s) |
| --- | --- | --- | --- | --- | --- |
| 300 | 13 | 7 | 0 | 0 | not resolved |
| 420 | 30 | 7 | 0 | 0 | not resolved |
| 550 | 32 | 7 | 0 | 0 | not resolved |
| 680 | 32 | 7 | 0 | 0 | not resolved |
| 800 | 29 | 7 | 0 | 0 | not resolved |

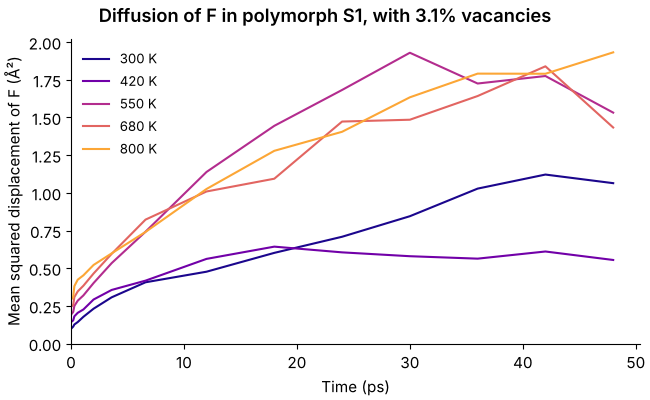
The mean squared displacement of F in polymorph S1 with 3.1% of its sites empty.

With 1 vacancy on 32 F sites (3.1%), no run gave a diffusion coefficient. At 300, 420, 550, 680 and 800 K too little motion was seen in 120 ps. The number of vacancies was chosen and not calculated, and an undoped crystal would usually have far fewer and conduct less.

In the bands of Te the potential warned, for 53% of the configurations, that its answers are less reliable.

Te has a bond to Te at 6 of its 8 sites, so the cell's charge, taken from its nominal one, needn't be that of a vacancy there.

## Warnings and later runs


